# The electronic structure of CsAl3HgH12, state by state (part 2 of 2)

The nominal charges in CsAl3HgH12 are Cs +1, Al +3, Hg +2 and H -1. A search with a learned interatomic potential found its low states, of which a few were chosen to stand for the rest. The states were relaxed in DFT (VASP 6.6.1, r²SCAN+rVV10, PAW, a cutoff of 600 eV, no spin-orbit coupling and no U), keeping their symmetry. They were picked by the potential's energies, as the lowest states of the close polymorphs and of some unlike ones, with samples of the orderings, so some low states are left out. The relaxations used a coarser k-mesh than the final energies and bands. A structure is given by its space group, its conventional cell in Å and degrees, and one atom of each site, with its Wyckoff position and fractional coordinates. Wave vectors and meshes refer to the primitive cell that was calculated, which isn't always the one printed. An atom's neighbours are those within 1.2 times the distance of its nearest, with each distance scaled by the two atoms' covalent radii, and any within the sum of those radii.

F2-5, an ordering of polymorph F2, has 34 atoms in the cell that was calculated.
Relaxed:
P1; a 5.853, b 7.839, c 9.892, α 74.4, β 72.9, γ 90.0
Cs 0.341 0.278 0.981
Cs 0.854 0.952 0.955
Al 0.993 0.456 0.678
Al 0.552 0.394 0.561
Al 0.607 0.824 0.450
Al 0.493 0.959 0.679
Al 0.051 0.889 0.564
Al 0.109 0.322 0.446
Hg 0.226 0.765 0.209
Hg 0.725 0.287 0.212
H 0.904 0.368 0.861
H 0.156 0.647 0.946
H 0.898 0.826 0.461
H 0.065 0.593 0.930
H 0.012 0.249 0.642
H 0.089 0.529 0.486
H 0.295 0.452 0.674
H 0.989 0.675 0.686
H 0.696 0.451 0.674
H 0.111 0.102 0.443
H 0.305 0.825 0.461
H 0.199 0.399 0.265
H 0.403 0.903 0.862
H 0.660 0.588 0.948
H 0.401 0.329 0.457
H 0.806 0.328 0.458
H 0.510 0.752 0.646
H 0.588 0.032 0.488
H 0.796 0.953 0.673
H 0.491 0.182 0.682
H 0.196 0.952 0.674
H 0.610 0.605 0.445
H 0.571 0.653 0.929
H 0.696 0.902 0.270
Cs has 11 H at 2.89–3.42 Å; Al has 6 H at 1.64–1.79 Å; H–H contacts of 0.75 Å.
By those neighbours, the Cs polyhedra share corners and edges with one another and form sheets; the Al polyhedra share corners and edges with one another and form sheets; no two Hg share an anion. All the bonds between cations and anions together form isolated groups and a three-dimensional network.
Volume 12.24 Å³/atom. Energy +10.3 meV/atom above DFT's lowest, where the learned potential had +10.7 above its own lowest of these.
On the final k-mesh, 4×3×3, the largest force is 0.026 eV/Å.
The gap is 3.47 eV, and the smallest direct one 3.56 eV.
The valence top lies at k = (0.000, 0.000, 0.333) in the calculated cell's axes, and is, by the weights at the k-mesh's own edge, 72% H s, 20% Hg s and 4% Al p. Its inverse masses along x, y and z are 0.64, 0.94 and 1.00 per electron mass.
The conduction bottom lies at k = (0.250, 0.000, 0.333) in the calculated cell's axes, and is, by the weights at the k-mesh's own edge, 53% Hg p, 13% Cs d, 11% Cs s, 6% H s and 5% Cs p. Its inverse masses along x, y and z are 1.00, 1.43 and 0.15 per electron mass.
The relaxation and the bands in r²SCAN+rVV10 took 5120 s on 16 CPU cores (Intel(R) Xeon(R) Processor).
In our DFT code, on that code's own k-mesh, r²SCAN without rVV10 gives a gap of 3.50 eV and the hybrid with 26.1% exact exchange 4.92 eV. That share is 1/ε∞, with ε∞ = 3.83 from r²SCAN's linear response for F1-1, since this one's own ε∞ wasn't calculated. Adding the shift gives 4.89 eV.

F3-1, one ordering of polymorph F3, has 34 atoms in the cell that was calculated.
Relaxed:
P1; a 5.806, b 7.823, c 10.157, α 107.0, β 90.0, γ 90.0
Cs 0.756 0.023 0.434
Cs 0.255 0.780 0.733
Al 0.255 0.798 0.195
Al 0.755 0.008 0.972
Al 0.755 0.652 0.083
Al 0.756 0.303 0.188
Al 0.255 0.503 0.979
Al 0.255 0.154 0.084
Hg 0.754 0.421 0.723
Hg 0.256 0.378 0.446
H 0.255 0.566 0.160
H 0.252 0.173 0.681
H 0.255 0.854 0.367
H 0.755 0.952 0.800
H 0.555 0.792 0.185
H 0.956 0.792 0.185
H 0.755 0.527 0.198
H 0.456 0.014 0.982
H 0.255 0.462 0.811
H 0.755 0.783 0.971
H 0.055 0.014 0.982
H 0.252 0.096 0.617
H 0.755 0.068 0.153
H 0.756 0.630 0.486
H 0.756 0.344 0.356
H 0.255 0.738 0.014
H 0.054 0.291 0.180
H 0.457 0.291 0.180
H 0.256 0.023 0.196
H 0.957 0.515 0.987
H 0.553 0.515 0.987
H 0.255 0.279 0.969
H 0.756 0.240 0.007
H 0.755 0.705 0.553
Cs has 9 or 10 H at 2.83–3.39 Å (uncounted ones from 3.42); Al has 6 H at 1.64–1.77 Å; H–H contacts of 0.75 Å.
By those neighbours, the Cs polyhedra share corners and edges with one another and form chains; the Al polyhedra share corners and edges with one another and form sheets; no two Hg share an anion. All the bonds between cations and anions together form isolated groups and a three-dimensional network.
Volume 12.98 Å³/atom. Energy +9.5 meV/atom above DFT's lowest, where the learned potential had +5.7 above its own lowest of these.
On the final k-mesh, 4×3×3, the largest force is 0.034 eV/Å.
The gap is 3.52 eV, and the smallest direct one 3.63 eV.
The valence top lies at k = (0.000, 0.000, 0.333) in the calculated cell's axes, and is, by the weights at the k-mesh's own edge, 66% H s, 23% Hg s and 5% Al p. Its inverse masses along x, y and z are 1.41, 0.90 and 0.36 per electron mass.
The conduction bottom lies at k = (0.250, 0.000, 0.000) in the calculated cell's axes, and is, by the weights at the k-mesh's own edge, 40% Hg p, 23% Al s, 12% Cs s, 7% Cs d and 6% Al p. Its inverse masses along x, y and z are 1.05, -0.28 and 1.49 per electron mass.
The relaxation and the bands in r²SCAN+rVV10 took 6382 s on 16 CPU cores (Intel(R) Xeon(R) Processor).
In our DFT code, on that code's own k-mesh, r²SCAN without rVV10 gives a gap of 3.53 eV and the hybrid with 26.1% exact exchange 4.92 eV. That share is 1/ε∞, with ε∞ = 3.83 from r²SCAN's linear response for F1-1, since this one's own ε∞ wasn't calculated. Adding the shift gives 4.91 eV.

F3-3, an ordering of polymorph F3, has 34 atoms in the cell that was calculated.
Its relaxation, from the learned potential's structure, with the volume in Å³/atom, the pressure in GPa, the largest force in eV/Å and the energy in meV/atom above the last step's:
12.426 +0.39 0.124 +0.77
12.676 -0.05 0.121 +0.93
12.508 -0.15 0.178 +0.34
12.535 -0.30 0.335 +0.38
12.522 -0.15 0.257 +0.27
12.506 -0.13 0.320 +0.16
12.487 -0.02 0.295 +0.50
12.506 -0.12 0.056 +0.07
12.506 -0.12 0.053 +0.03
12.517 -0.14 0.311 +0.05
12.513 -0.12 0.032 0.00
Relaxed:
Pm; a 7.943, b 5.800, c 9.358, α 90.0, β 99.3, γ 90.0
Cs 1a 0.976 0.000 0.472
Cs 1b 0.444 0.500 0.459
Al 1b 0.783 0.500 0.198
Al 1a 0.024 0.000 0.964
Al 1a 0.656 0.000 0.084
Al 1a 0.280 0.000 0.190
Al 1b 0.525 0.500 0.972
Al 1b 0.152 0.500 0.078
Hg 1a 0.385 0.000 0.732
Hg 1b 0.822 0.500 0.730
H 1b 0.558 0.500 0.165
H 1b 0.226 0.500 0.694
H 1b 0.805 0.500 0.377
H 1a 0.004 0.000 0.787
H 2c 0.774 0.200 0.193
H 1a 0.502 0.000 0.201
H 2c 0.033 0.299 0.976
H 1b 0.502 0.500 0.795
H 1a 0.804 0.000 0.968
H 1b 0.136 0.500 0.652
H 1a 0.056 0.000 0.157
H 1a 0.598 0.000 0.444
H 1a 0.299 0.000 0.369
H 1b 0.750 0.500 0.009
H 2c 0.270 0.700 0.186
H 1b 0.005 0.500 0.201
H 2c 0.536 0.798 0.983
H 1b 0.305 0.500 0.968
H 1a 0.250 0.000 0.002
H 1a 0.617 0.000 0.526
Cs has 9 or 13 H at 2.88–3.27 Å; Al has 6 H at 1.63–1.78 Å; H–H contacts of 0.75 Å.
By those neighbours, the Cs polyhedra share corners and faces with one another and form sheets; the Al polyhedra share corners and edges with one another and form sheets; no two Hg share an anion. All the bonds between cations and anions together form isolated groups and a three-dimensional network.

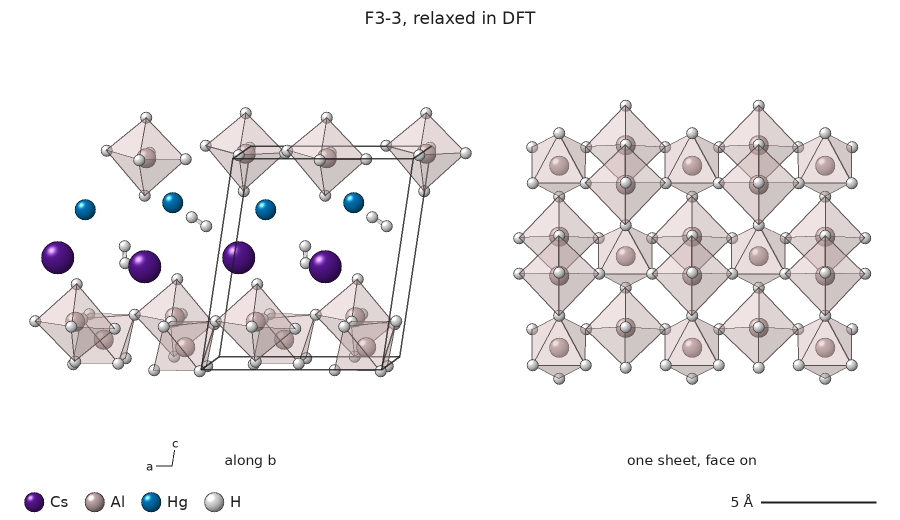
F3-3, relaxed in DFT, seen along b (left) and as one sheet, face on (right), with its conventional cell outlined. Polyhedra are drawn round Al, and the bonds of Cs are left out.

Volume 12.51 Å³/atom. Energy +6.7 meV/atom above DFT's lowest, where the learned potential had +6.6 above its own lowest of these.
On the final k-mesh, 4×3×3, the largest force is 0.025 eV/Å.
The gap is 3.35 eV, and the smallest direct one 3.64 eV.
The valence top lies at k = (0.000, 0.000, 0.000) in the calculated cell's axes, and is, by the weights at the k-mesh's own edge, 72% H s, 20% Hg s and 4% Al p. Its inverse masses along x, y and z are 1.03, 0.80 and 1.25 per electron mass.
The conduction bottom lies at k = (0.500, 0.000, 0.333) in the calculated cell's axes, and is, by the weights at the k-mesh's own edge, 54% Hg p, 15% Cs d, 12% H s, 7% Al s and 4% H p. Its inverse masses along x, y and z are 1.49, 0.45 and 0.29 per electron mass.
The relaxation and the bands in r²SCAN+rVV10 took 2040 s on 16 CPU cores (AMD EPYC).
In our DFT code, on that code's own k-mesh, r²SCAN without rVV10 gives a gap of 3.46 eV and the hybrid with 26.1% exact exchange 4.92 eV. That share is 1/ε∞, with ε∞ = 3.83 from r²SCAN's linear response for F1-1, since this one's own ε∞ wasn't calculated. Adding the shift gives 4.81 eV.
The density of states per eV and atom, smeared by 0.1 eV, against the energy in eV from the valence top. An orbital's share counts only what lies in the atoms' spheres. Energies with no states are left out. Columns: total, H s, Cs p, Cs d, Hg d.
-8.0: 0.51 0.02 0.37 0.00 0.00
-7.8: 0.66 0.02 0.50 0.00 0.00
-7.6: 0.29 0.03 0.15 0.00 0.00
-7.4: 0.07 0.01 0.01 0.00 0.00
-7.2: 0.02 0.00 0.00 0.00 0.00
-7.0: 0.08 0.02 0.01 0.00 0.00
-6.8: 0.03 0.01 0.00 0.00 0.00
-6.6: 0.17 0.05 0.01 0.00 0.00
-6.4: 0.15 0.06 0.02 0.00 0.00
-6.2: 0.30 0.13 0.04 0.00 0.01
-6.0: 0.23 0.09 0.02 0.00 0.01
-5.8: 0.10 0.03 0.00 0.00 0.00
-5.6: 0.08 0.02 0.00 0.00 0.01
-5.4: 0.23 0.05 0.01 0.00 0.03
-5.2: 0.20 0.04 0.01 0.00 0.04
-5.0: 0.45 0.03 0.00 0.00 0.30
-4.8: 1.76 0.03 0.01 0.00 1.45
-4.6: 0.78 0.03 0.00 0.00 0.60
-4.4: 0.15 0.02 0.00 0.00 0.06
-4.2: 0.11 0.02 0.00 0.00 0.01
-4.0: 0.25 0.06 0.00 0.00 0.02
-3.8: 0.14 0.04 0.00 0.00 0.01
-3.6: 0.15 0.04 0.00 0.00 0.01
-3.4: 0.26 0.07 0.00 0.00 0.01
-3.2: 0.25 0.07 0.00 0.00 0.01
-3.0: 0.16 0.05 0.00 0.00 0.00
-2.8: 0.24 0.07 0.00 0.00 0.01
-2.6: 0.29 0.08 0.00 0.00 0.01
-2.4: 0.24 0.07 0.00 0.00 0.00
-2.2: 0.30 0.09 0.00 0.00 0.00
-2.0: 0.19 0.06 0.00 0.00 0.00
-1.8: 0.15 0.04 0.00 0.00 0.00
-1.6: 0.22 0.06 0.00 0.00 0.00
-1.4: 0.26 0.08 0.00 0.00 0.00
-1.2: 0.29 0.10 0.00 0.00 0.00
-1.0: 0.20 0.06 0.00 0.00 0.00
-0.8: 0.27 0.07 0.00 0.00 0.00
-0.6: 0.18 0.06 0.00 0.00 0.00
-0.4: 0.29 0.09 0.00 0.00 0.00
-0.2: 0.26 0.07 0.00 0.00 0.00
0.0: 0.03 0.01 0.00 0.00 0.00
3.4: 0.05 0.00 0.00 0.00 0.00
3.6: 0.13 0.00 0.00 0.00 0.00
3.8: 0.15 0.00 0.00 0.01 0.00
4.0: 0.25 0.01 0.00 0.01 0.00
4.2: 0.27 0.01 0.00 0.01 0.00
4.4: 0.33 0.01 0.00 0.01 0.00
4.6: 0.26 0.01 0.00 0.01 0.00
4.8: 0.32 0.01 0.00 0.02 0.00
5.0: 0.30 0.01 0.00 0.02 0.00
5.2: 0.24 0.01 0.00 0.01 0.00
5.4: 0.30 0.01 0.00 0.02 0.00
5.6: 0.28 0.01 0.00 0.02 0.00
5.8: 0.29 0.01 0.00 0.02 0.00
6.0: 0.31 0.01 0.00 0.02 0.00
6.2: 0.37 0.01 0.00 0.03 0.00
6.4: 0.34 0.01 0.00 0.03 0.00
6.6: 0.38 0.02 0.00 0.04 0.00
6.8: 0.32 0.01 0.00 0.03 0.00
7.0: 0.35 0.01 0.00 0.04 0.00
7.2: 0.34 0.01 0.00 0.04 0.00
7.4: 0.38 0.02 0.00 0.05 0.00
7.6: 0.31 0.01 0.00 0.04 0.00
7.8: 0.35 0.02 0.00 0.04 0.00
8.0: 0.34 0.02 0.00 0.05 0.00
8.2: 0.37 0.02 0.00 0.06 0.00
8.4: 0.37 0.02 0.00 0.06 0.00
8.6: 0.41 0.02 0.00 0.06 0.00
8.8: 0.30 0.02 0.00 0.05 0.00
9.0: 0.37 0.02 0.00 0.05 0.00
9.2: 0.32 0.02 0.00 0.04 0.00
9.4: 0.29 0.02 0.00 0.04 0.00
9.6: 0.36 0.02 0.00 0.04 0.00
9.8: 0.35 0.02 0.00 0.04 0.00
10.0: 0.33 0.02 0.00 0.04 0.00
10.2: 0.43 0.02 0.01 0.04 0.00
10.4: 0.32 0.02 0.00 0.03 0.00
10.6: 0.25 0.01 0.00 0.02 0.00

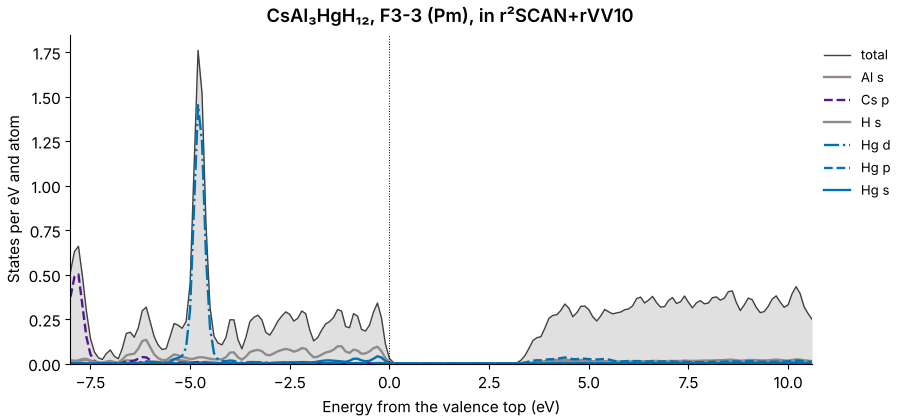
Density of states of F3-3, smeared by 0.1 eV. The gap on the k-mesh is 3.35 eV. The valence top has most weight on H s, and the conduction bottom on Hg p. No bands along a path were calculated for this cell of 34 atoms.

F3-4, an ordering of polymorph F3, has 34 atoms in the cell that was calculated.
Relaxed:
P1; a 5.817, b 7.875, c 9.417, α 82.0, β 89.2, γ 89.3
Cs 0.696 0.859 0.297
Cs 0.751 0.415 0.559
Al 0.741 0.776 0.808
Al 0.231 0.023 0.036
Al 0.241 0.651 0.923
Al 0.238 0.276 0.817
Al 0.743 0.527 0.036
Al 0.736 0.149 0.927
Hg 0.346 0.307 0.287
Hg 0.220 0.980 0.558
H 0.746 0.550 0.847
H 0.832 0.233 0.292
H 0.743 0.783 0.630
H 0.225 0.000 0.212
H 0.443 0.766 0.818
H 0.039 0.769 0.819
H 0.240 0.497 0.809
H 0.531 0.035 0.030
H 0.747 0.518 0.213
H 0.239 0.803 0.039
H 0.932 0.029 0.029
H 0.915 0.178 0.340
H 0.240 0.051 0.849
H 0.200 0.612 0.382
H 0.242 0.296 0.640
H 0.738 0.751 0.997
H 0.939 0.265 0.823
H 0.536 0.268 0.825
H 0.737 0.000 0.805
H 0.041 0.534 0.027
H 0.444 0.535 0.027
H 0.737 0.303 0.043
H 0.229 0.248 0.004
H 0.190 0.685 0.426
Cs has 10 or 11 H at 2.83–3.40 Å (uncounted ones from 3.45); Al has 6 H at 1.65–1.77 Å; H–H contacts of 0.75–0.76 Å.
By those neighbours, the Cs polyhedra share corners and edges with one another and form sheets; the Al polyhedra share corners and edges with one another and form sheets; no two Hg share an anion. All the bonds between cations and anions together form isolated groups and a three-dimensional network.
Volume 12.56 Å³/atom. Energy +7.7 meV/atom above DFT's lowest, where the learned potential had +8.3 above its own lowest of these.
On the final k-mesh, 4×3×3, the largest force is 0.046 eV/Å.
The gap is 3.41 eV, and the smallest direct one 3.53 eV.
The valence top lies at k = (0.000, 0.000, 0.000) in the calculated cell's axes, and is, by the weights at the k-mesh's own edge, 64% H s, 28% Hg s and 4% Al p. Its inverse masses along x, y and z are 0.53, 0.89 and 0.44 per electron mass.
The conduction bottom lies at k = (0.000, -0.333, 0.333) in the calculated cell's axes, and is, by the weights at the k-mesh's own edge, 58% Hg p, 16% Cs d, 10% H s and 4% H p. Its inverse masses along x, y and z are 1.49, 0.18 and 0.01 per electron mass.
The relaxation and the bands in r²SCAN+rVV10 took 4798 s on 16 CPU cores (AMD EPYC).
In our DFT code, on that code's own k-mesh, r²SCAN without rVV10 gives a gap of 3.45 eV and the hybrid with 26.1% exact exchange 4.85 eV. That share is 1/ε∞, with ε∞ = 3.83 from r²SCAN's linear response for F1-1, since this one's own ε∞ wasn't calculated. Adding the shift gives 4.81 eV.

S109, an ordered state, has 34 atoms in the cell that was calculated.
Relaxed:
P1; a 7.534, b 7.943, c 8.101, α 102.1, β 103.7, γ 93.5
Cs 0.703 0.234 0.118
Cs 0.279 0.689 0.097
Al 0.558 0.029 0.495
Al 0.426 0.888 0.720
Al 0.305 0.269 0.692
Al 0.097 0.563 0.543
Al 0.893 0.350 0.666
Al 0.681 0.648 0.524
Hg 0.964 0.955 0.855
Hg 0.223 0.235 0.182
H 0.369 0.890 0.496
H 0.878 0.321 0.855
H 0.564 0.530 0.338
H 0.415 0.387 0.880
H 0.117 0.586 0.354
H 0.430 0.203 0.551
H 0.271 0.434 0.582
H 0.496 0.887 0.926
H 0.080 0.221 0.659
H 0.754 0.168 0.533
H 0.612 0.030 0.717
H 0.773 0.656 0.117
H 0.934 0.380 0.467
H 0.742 0.629 0.020
H 0.311 0.070 0.753
H 0.947 0.937 0.355
H 0.491 0.030 0.288
H 0.905 0.685 0.535
H 0.675 0.848 0.463
H 0.723 0.486 0.637
H 0.554 0.715 0.662
H 0.228 0.749 0.678
H 0.055 0.532 0.742
H 0.007 0.977 0.309
Cs has 7 or 11 H at 2.88–3.46 Å (uncounted ones from 3.46); Al has 5 or 6 H at 1.61–1.79 Å; H–H contacts of 0.75 Å.
By those neighbours, the Cs polyhedra share edges with one another and form chains; the Al polyhedra share corners and edges with one another and form sheets; no two Hg share an anion. All the bonds between cations and anions together form isolated groups and a three-dimensional network.
Volume 13.45 Å³/atom. Energy +16.6 meV/atom above DFT's lowest, where the learned potential had +12.6 above its own lowest of these.
On the final k-mesh, 3×3×3, the largest force is 0.027 eV/Å.
The gap is 3.38 eV, and direct.
The valence top lies at k = (-0.333, 0.333, 0.000) in the calculated cell's axes, and is, by the weights at the k-mesh's own edge, 70% H s, 20% Hg s and 4% Al p. Its inverse masses along x, y and z are 0.52, 0.18 and 0.56 per electron mass.
The conduction bottom lies at k = (-0.333, 0.333, 0.000) in the calculated cell's axes, and is, by the weights at the k-mesh's own edge, 58% Hg p, 10% Cs d, 8% Al s, 7% Cs s and 7% H s. Its inverse masses along x, y and z are 0.46, 0.82 and 0.57 per electron mass.
The relaxation and the bands in r²SCAN+rVV10 took 1065 s on 16 CPU cores (AMD EPYC).
In our DFT code, on that code's own k-mesh, r²SCAN without rVV10 gives a gap of 3.44 eV and the hybrid with 26.1% exact exchange 4.78 eV. That share is 1/ε∞, with ε∞ = 3.83 from r²SCAN's linear response for F1-1, since this one's own ε∞ wasn't calculated. Adding the shift gives 4.72 eV.

S1182, an ordered state, has 17 atoms in the cell that was calculated.
Relaxed:
P1; a 5.600, b 7.013, c 8.144, α 65.1, β 79.3, γ 71.8
Cs 0.897 0.607 0.783
Al 0.540 0.131 0.885
Al 0.299 0.100 0.638
Al 0.395 0.288 0.193
Hg 0.010 0.920 0.274
H 0.495 0.390 0.820
H 0.645 0.563 0.430
H 0.311 0.847 0.704
H 0.614 0.408 0.146
H 0.571 0.145 0.646
H 0.805 0.954 0.925
H 0.546 0.666 0.423
H 0.053 0.299 0.597
H 0.477 0.086 0.121
H 0.394 0.126 0.410
H 0.116 0.430 0.139
H 0.275 0.068 0.889
Cs has 10 H at 2.96–3.53 Å (uncounted ones from 3.59); Al has 4 or 5 H at 1.59–1.88 Å (uncounted ones from 1.94); H–H contacts of 0.75 Å.
By those neighbours, the Cs polyhedra share edges with one another and form chains; the Al polyhedra share corners with one another and form chains; no two Hg share an anion. All the bonds between cations and anions together form isolated groups and a three-dimensional network.
Volume 16.18 Å³/atom. Energy +54.7 meV/atom above DFT's lowest, where the learned potential had +39.1 above its own lowest of these.
On the final k-mesh, 5×4×3, the largest force is 0.019 eV/Å.
The gap is 4.29 eV, and the smallest direct one 4.39 eV.
The valence top lies at k = (-0.200, 0.250, 0.333) in the calculated cell's axes, and is, by the weights at the k-mesh's own edge, 60% Hg s, 29% H s and 7% Al p. Its inverse masses along x, y and z are 0.42, 0.22 and 0.17 per electron mass.
The conduction bottom lies at Γ, and is, by the weights at the k-mesh's own edge, 42% Hg p, 21% Al p, 17% Cs d, 10% H s and 6% H p. Its inverse masses along x, y and z are 1.06, 1.93 and 1.03 per electron mass.
The relaxation and the bands in r²SCAN+rVV10 took 754 s on 16 CPU cores (AMD EPYC).
In our DFT code, on that code's own k-mesh, r²SCAN without rVV10 gives a gap of 4.36 eV and the hybrid with 26.1% exact exchange 5.78 eV. That share is 1/ε∞, with ε∞ = 3.83 from r²SCAN's linear response for F1-1, since this one's own ε∞ wasn't calculated. Adding the shift gives 5.71 eV.

S1192, an ordered state, has 17 atoms in the cell that was calculated.
Relaxed:
P1; a 4.886, b 6.493, c 8.138, α 81.6, β 84.8, γ 89.7
Cs 0.677 0.415 0.680
Al 0.252 0.899 0.716
Al 0.114 0.076 0.001
Al 0.927 0.978 0.367
Hg 0.274 0.488 0.306
H 0.719 0.599 0.048
H 0.861 0.566 0.022
H 0.579 0.930 0.669
H 0.156 0.958 0.507
H 0.768 0.193 0.369
H 0.286 0.871 0.947
H 0.135 0.666 0.740
H 0.266 0.297 0.973
H 0.099 0.115 0.756
H 0.785 0.063 0.021
H 0.763 0.764 0.374
H 0.175 0.002 0.210
Cs has 12 H at 2.87–3.41 Å; Al has 4 or 5 H at 1.60–1.89 Å (uncounted ones from 1.99); H–H contacts of 0.75 Å.
By those neighbours, the Cs polyhedra share corners and edges with one another and form sheets; the Al polyhedra share corners with one another and form chains; no two Hg share an anion. All the bonds between cations and anions together form isolated groups and a three-dimensional network.
Volume 14.96 Å³/atom. Energy +52.0 meV/atom above DFT's lowest, where the learned potential had +39.2 above its own lowest of these.
On the final k-mesh, 5×4×3, the largest force is 0.016 eV/Å.
The gap is 3.75 eV, and the smallest direct one 4.19 eV.
The valence top lies at X, and is, by the weights at the k-mesh's own edge, 55% Hg s, 33% H s and 9% Al p. Its inverse masses along x, y and z are 1.46, 1.55 and 0.02 per electron mass.
The conduction bottom lies at T_2, and is, by the weights at the k-mesh's own edge, 63% Hg p, 10% H s, 6% Cs d, 6% Al p and 5% H p. Its inverse masses along x, y and z are 1.08, 1.70 and 0.16 per electron mass.
The relaxation and the bands in r²SCAN+rVV10 took 753 s on 16 CPU cores (AMD EPYC).
In our DFT code, on that code's own k-mesh, r²SCAN without rVV10 gives a gap of 3.95 eV and the hybrid with 26.1% exact exchange 5.31 eV. That share is 1/ε∞, with ε∞ = 3.83 from r²SCAN's linear response for F1-1, since this one's own ε∞ wasn't calculated. Adding the shift gives 5.11 eV.

S132, an ordered state, has 34 atoms in the cell that was calculated.
Relaxed:
Cm; a 15.685, b 6.885, c 7.841, α 90.0, β 92.9, γ 90.0
Cs 2a 0.906 0.000 0.660
Cs 2a 0.782 0.500 0.270
Al 4b 0.646 0.253 0.674
Al 4b 0.582 0.751 0.984
Al 4b 0.523 0.755 0.299
Hg 2a 0.882 0.500 0.742
Hg 2a 0.739 0.000 0.315
H 4b 0.680 0.270 0.896
H 4b 0.809 0.817 0.985
H 4b 0.741 0.271 0.599
H 4b 0.930 0.273 0.380
H 2a 0.648 0.000 0.686
H 4b 0.621 0.726 0.192
H 4b 0.585 0.751 0.485
H 2a 0.544 0.000 0.285
H 2a 0.566 0.500 0.970
H 4b 0.984 0.267 0.078
H 4b 0.545 0.229 0.775
H 4b 0.855 0.811 0.015
H 2a 0.624 0.500 0.681
H 2a 0.520 0.500 0.294
H 2a 0.595 0.000 0.998
Cs has 10 or 13 H at 2.89–3.45 Å; Al has 6 H at 1.63–1.81 Å; H–H contacts of 0.75 Å.
By those neighbours, the Cs polyhedra share edges with one another and form sheets; the Al polyhedra share corners and edges with one another and form sheets; no two Hg share an anion. All the bonds between cations and anions together form isolated groups and a three-dimensional network.
Volume 12.44 Å³/atom. Energy +16.3 meV/atom above DFT's lowest, where the learned potential had +17.9 above its own lowest of these.
On the final k-mesh, 4×3×3, the largest force is 0.021 eV/Å.
The gap is 2.88 eV, and the smallest direct one 2.97 eV.
The valence top lies at k = (0.000, 0.000, 0.000) in the calculated cell's axes, and is, by the weights at the k-mesh's own edge, 60% H s and 34% Hg s. Its inverse masses along x, y and z are 1.42, 1.88 and 0.54 per electron mass.
The conduction bottom lies at k = (0.000, 0.333, 0.000) in the calculated cell's axes, and is, by the weights at the k-mesh's own edge, 66% Al s, 9% H s, 7% H p, 7% Al p and 6% Cs d. Its inverse masses along x, y and z are 0.56, 0.42 and 2.28 per electron mass.
The relaxation and the bands in r²SCAN+rVV10 took 1580 s on 16 CPU cores (AMD EPYC).
In our DFT code, on that code's own k-mesh, r²SCAN without rVV10 gives a gap of 2.73 eV and the hybrid with 26.1% exact exchange 4.21 eV. That share is 1/ε∞, with ε∞ = 3.83 from r²SCAN's linear response for F1-1, since this one's own ε∞ wasn't calculated. Adding the shift gives 4.36 eV.

S1352, an ordered state, has 17 atoms in the cell that was calculated.
Relaxed:
P1; a 5.773, b 7.220, c 7.543, α 114.0, β 93.7, γ 109.7
Cs 0.422 0.803 0.927
Al 0.772 0.625 0.481
Al 0.031 0.166 0.825
Al 0.843 0.485 0.109
Hg 0.464 0.074 0.518
H 0.957 0.066 0.290
H 0.853 0.734 0.325
H 0.146 0.570 0.142
H 0.709 0.365 0.245
H 0.689 0.523 0.952
H 0.106 0.312 0.711
H 0.799 0.207 0.934
H 0.242 0.162 0.970
H 0.993 0.596 0.591
H 0.016 0.132 0.238
H 0.486 0.545 0.501
H 0.847 0.905 0.670
Cs has 11 H at 2.90–3.46 Å; Al has 4 or 5 H at 1.59–1.89 Å; H–H contacts of 0.75 Å.
By those neighbours, no two Cs share an anion; the Al polyhedra share corners and edges with one another and form chains; no two Hg share an anion. All the bonds between cations and anions together form isolated groups and a three-dimensional network.
Volume 15.47 Å³/atom. Energy +54.0 meV/atom above DFT's lowest, where the learned potential had +40.5 above its own lowest of these.
On the final k-mesh, 5×4×4, the largest force is 0.014 eV/Å.
The gap is 4.17 eV, and the smallest direct one 4.29 eV.
The valence top lies at U, and is, by the weights at the k-mesh's own edge, 60% Hg s, 30% H s and 7% Al p. Its inverse masses along x, y and z are 0.70, 0.37 and 0.70 per electron mass.
The conduction bottom lies at 0.5 of the way from Γ to Z, and is, by the weights at the k-mesh's own edge, 45% Hg p, 17% Cs d, 14% Al p, 11% H s and 5% H p. Its inverse masses along x, y and z are 1.48, 1.12 and 0.66 per electron mass.
The relaxation and the bands in r²SCAN+rVV10 took 590 s on 16 CPU cores (AMD EPYC).
In our DFT code, on that code's own k-mesh, r²SCAN without rVV10 gives a gap of 4.31 eV and the hybrid with 26.1% exact exchange 5.69 eV. That share is 1/ε∞, with ε∞ = 3.83 from r²SCAN's linear response for F1-1, since this one's own ε∞ wasn't calculated. Adding the shift gives 5.55 eV.

S144, an ordered state, has 34 atoms in the cell that was calculated.
Relaxed:
P1; a 5.396, b 8.071, c 11.378, α 89.9, β 90.0, γ 73.6
Cs 0.782 0.110 0.522
Cs 0.782 0.110 0.022
Al 0.571 0.678 0.522
Al 0.804 0.529 0.772
Al 0.073 0.497 0.522
Al 0.571 0.678 0.022
Al 0.805 0.529 0.272
Al 0.073 0.497 0.022
Hg 0.106 0.838 0.772
Hg 0.107 0.838 0.272
H 0.599 0.662 0.675
H 0.401 0.095 0.772
H 0.599 0.662 0.869
H 0.049 0.514 0.675
H 0.875 0.715 0.522
H 0.393 0.880 0.522
H 0.326 0.584 0.522
H 0.233 0.293 0.523
H 0.049 0.514 0.870
H 0.740 0.346 0.772
H 0.409 0.186 0.773
H 0.233 0.293 0.022
H 0.599 0.661 0.175
H 0.395 0.098 0.272
H 0.599 0.662 0.369
H 0.049 0.513 0.175
H 0.875 0.715 0.022
H 0.769 0.464 0.022
H 0.393 0.880 0.022
H 0.326 0.584 0.022
H 0.049 0.513 0.370
H 0.740 0.346 0.272
H 0.410 0.188 0.272
H 0.769 0.464 0.522
Cs has 8 H at 2.84–3.40 Å (uncounted ones from 3.43); Al has 5 or 6 H at 1.61–1.78 Å; H–H contacts of 0.75 Å.
By those neighbours, the Cs polyhedra share corners and edges with one another and form sheets; the Al polyhedra share corners and edges with one another and form sheets; no two Hg share an anion. All the bonds between cations and anions together form isolated groups and a three-dimensional network.
Volume 13.98 Å³/atom. Energy +23.9 meV/atom above DFT's lowest, where the learned potential had +18.7 above its own lowest of these.
On the final k-mesh, 5×3×2, the largest force is 0.029 eV/Å.
The gap is 3.60 eV, and direct.
The valence top lies at k = (0.000, 0.000, 0.000) in the calculated cell's axes, and is, by the weights at the k-mesh's own edge, 92% H s and 6% Al p. Its inverse masses along x, y and z are 0.69, 1.10 and 0.85 per electron mass.
The conduction bottom lies at k = (0.000, 0.000, 0.000) in the calculated cell's axes, and is, by the weights at the k-mesh's own edge, 34% Hg p, 27% Al s, 21% Al p, 8% H p and 4% Cs d. Its inverse masses along x, y and z are 1.52, -0.08 and 1.23 per electron mass.
The relaxation and the bands in r²SCAN+rVV10 took 1096 s on 16 CPU cores (AMD EPYC).
In our DFT code, on that code's own k-mesh, r²SCAN without rVV10 gives a gap of 3.66 eV and the hybrid with 26.1% exact exchange 5.31 eV. That share is 1/ε∞, with ε∞ = 3.83 from r²SCAN's linear response for F1-1, since this one's own ε∞ wasn't calculated. Adding the shift gives 5.25 eV.

S17, an ordered state, has 34 atoms in the cell that was calculated.
Relaxed:
P1; a 5.831, b 7.853, c 9.498, α 97.5, β 90.3, γ 90.4
Cs 0.258 0.772 0.734
Cs 0.234 0.338 0.456
Al 0.747 0.175 0.207
Al 0.243 0.427 0.984
Al 0.246 0.054 0.095
Al 0.249 0.680 0.206
Al 0.745 0.932 0.984
Al 0.746 0.553 0.095
Hg 0.726 0.418 0.716
Hg 0.768 0.700 0.473
H 0.746 0.952 0.170
H 0.095 0.148 0.714
H 0.752 0.194 0.382
H 0.739 0.913 0.809
H 0.046 0.170 0.197
H 0.448 0.170 0.199
H 0.245 0.902 0.212
H 0.946 0.436 0.993
H 0.541 0.437 0.993
H 0.246 0.205 0.978
H 0.746 0.156 0.021
H 0.010 0.089 0.672
H 0.246 0.454 0.171
H 0.383 0.962 0.474
H 0.254 0.688 0.382
H 0.238 0.419 0.808
H 0.546 0.671 0.197
H 0.951 0.670 0.197
H 0.748 0.399 0.211
H 0.446 0.938 0.994
H 0.044 0.938 0.992
H 0.745 0.708 0.980
H 0.246 0.654 0.019
H 0.473 0.016 0.515
Cs has 11 H at 2.85–3.33 Å; Al has 6 H at 1.65–1.77 Å; H–H contacts of 0.75 Å.
By those neighbours, the Cs polyhedra share corners, edges and faces with one another and form sheets; the Al polyhedra share corners and edges with one another and form sheets; no two Hg share an anion. All the bonds between cations and anions together form isolated groups and a three-dimensional network.
Volume 12.68 Å³/atom. Energy +7.5 meV/atom above DFT's lowest, where the learned potential had +5.7 above its own lowest of these.
On the final k-mesh, 4×3×3, the largest force is 0.035 eV/Å.
The gap is 3.13 eV, and the smallest direct one 3.34 eV.
The valence top lies at k = (0.000, 0.000, 0.000) in the calculated cell's axes, and is, by the weights at the k-mesh's own edge, 61% H s, 31% Hg s and 4% Al p. Its inverse masses along x, y and z are 0.93, 0.97 and 1.05 per electron mass.
The conduction bottom lies at k = (0.500, 0.000, 0.000) in the calculated cell's axes, and is, by the weights at the k-mesh's own edge, 46% Hg p, 20% H s, 14% Cs d, 7% Al s and 4% H p. Its inverse masses along x, y and z are 0.21, 0.70 and 0.06 per electron mass.
The relaxation and the bands in r²SCAN+rVV10 took 1480 s on 16 CPU cores (AMD EPYC).
In our DFT code, on that code's own k-mesh, r²SCAN without rVV10 gives a gap of 3.21 eV and the hybrid with 26.1% exact exchange 4.59 eV. That share is 1/ε∞, with ε∞ = 3.83 from r²SCAN's linear response for F1-1, since this one's own ε∞ wasn't calculated. Adding the shift gives 4.50 eV.

S19, an ordered state, has 34 atoms in the cell that was calculated.
Its relaxation, from the learned potential's structure, with the volume in Å³/atom, the pressure in GPa, the largest force in eV/Å and the energy in meV/atom above the last step's:
12.428 +0.36 0.108 +0.48
12.181 +0.75 0.110 +0.83
12.453 -0.13 0.088 +0.06
12.455 -0.26 0.436 +0.29
12.451 -0.14 0.156 +0.05
12.440 -0.10 0.108 +0.02
12.437 -0.11 0.147 +0.04
12.440 -0.10 0.060 +0.01
12.442 -0.12 0.048 0.00
12.444 -0.11 0.037 0.00
Relaxed:
P1; a 5.814, b 7.842, c 9.852, α 79.1, β 73.7, γ 89.2
Cs 0.301 0.800 0.275
Cs 0.161 0.270 0.513
Al 0.535 0.312 0.776
Al 0.429 0.471 0.999
Al 0.487 0.891 0.879
Al 0.041 0.809 0.770
Al 0.929 0.968 0.998
Al 0.981 0.390 0.890
Hg 0.795 0.488 0.261
Hg 0.669 0.973 0.488
H 0.509 0.521 0.811
H 0.848 0.593 0.529
H 0.609 0.357 0.598
H 0.234 0.967 0.987
H 0.833 0.322 0.779
H 0.230 0.307 0.789
H 0.053 0.588 0.769
H 0.131 0.458 0.997
H 0.733 0.474 0.987
H 0.423 0.693 0.997
H 0.957 0.759 0.958
H 0.926 0.643 0.558
H 0.014 0.022 0.807
H 0.156 0.188 0.211
H 0.121 0.873 0.591
H 0.043 0.131 0.239
H 0.338 0.822 0.773
H 0.738 0.811 0.778
H 0.547 0.092 0.770
H 0.848 0.903 0.175
H 0.632 0.956 0.992
H 0.914 0.188 0.004
H 0.455 0.259 0.966
H 0.353 0.431 0.179
Cs has 11 H at 2.88–3.33 Å; Al has 6 H at 1.65–1.77 Å; H–H contacts of 0.75 Å.
By those neighbours, the Cs polyhedra share corners and faces with one another and form sheets; the Al polyhedra share corners and edges with one another and form sheets; no two Hg share an anion. All the bonds between cations and anions together form isolated groups and a three-dimensional network.

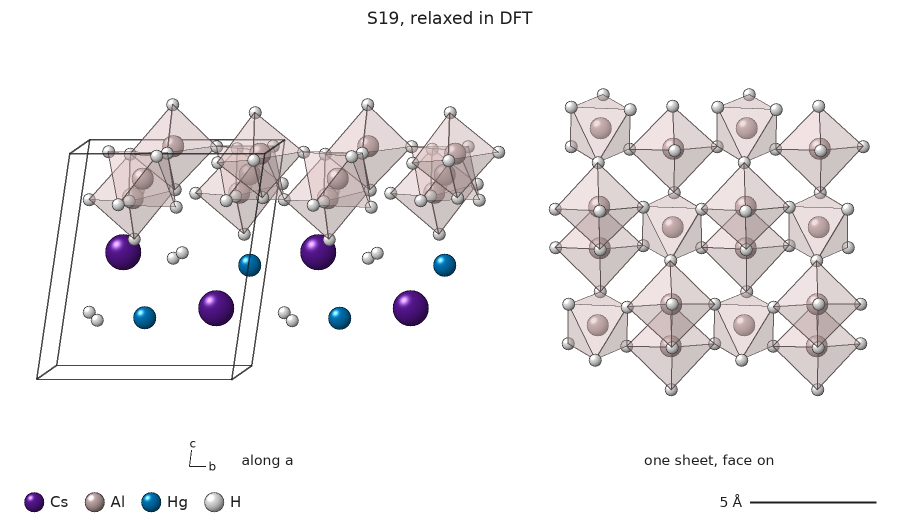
S19, relaxed in DFT, seen along a (left) and as one sheet, face on (right), with its conventional cell outlined. Polyhedra are drawn round Al, and the bonds of Cs are left out.

Volume 12.44 Å³/atom. Energy +6.9 meV/atom above DFT's lowest, where the learned potential had +5.8 above its own lowest of these.
On the final k-mesh, 4×3×3, the largest force is 0.036 eV/Å.
The gap is 3.41 eV, and the smallest direct one 3.46 eV.
The valence top lies at k = (0.000, 0.000, 0.333) in the calculated cell's axes, and is, by the weights at the k-mesh's own edge, 73% H s, 19% Hg s and 5% Al p. Its inverse masses along x, y and z are 1.00, 0.87 and 0.98 per electron mass.
The conduction bottom lies at k = (0.250, 0.333, 0.333) in the calculated cell's axes, and is, by the weights at the k-mesh's own edge, 43% Hg p, 15% Cs s, 13% Al s, 11% Cs d and 5% H s. Its inverse masses along x, y and z are 0.97, -0.15 and 0.93 per electron mass.
The relaxation and the bands in r²SCAN+rVV10 took 1761 s on 16 CPU cores (AMD EPYC).
In our DFT code, on that code's own k-mesh, r²SCAN without rVV10 gives a gap of 3.45 eV and the hybrid with 26.1% exact exchange 4.89 eV. That share is 1/ε∞, with ε∞ = 3.83 from r²SCAN's linear response for F1-1, since this one's own ε∞ wasn't calculated. Adding the shift gives 4.85 eV.
The density of states per eV and atom, smeared by 0.1 eV, against the energy in eV from the valence top. An orbital's share counts only what lies in the atoms' spheres. Energies with no states are left out. Columns: total, H s, Cs p, Cs d, Hg d.
-8.0: 0.54 0.01 0.40 0.00 0.00
-7.8: 0.44 0.01 0.32 0.00 0.00
-7.6: 0.26 0.03 0.13 0.00 0.00
-7.4: 0.09 0.01 0.03 0.00 0.00
-7.2: 0.03 0.01 0.00 0.00 0.00
-7.0: 0.07 0.01 0.01 0.00 0.00
-6.8: 0.04 0.01 0.00 0.00 0.00
-6.6: 0.12 0.03 0.01 0.00 0.00
-6.4: 0.13 0.04 0.01 0.00 0.00
-6.2: 0.24 0.09 0.02 0.00 0.01
-6.0: 0.31 0.13 0.02 0.00 0.02
-5.8: 0.13 0.04 0.01 0.00 0.01
-5.6: 0.10 0.02 0.00 0.00 0.01
-5.4: 0.26 0.03 0.00 0.00 0.12
-5.2: 1.21 0.04 0.01 0.00 0.95
-5.0: 1.44 0.04 0.01 0.00 1.16
-4.8: 0.41 0.05 0.01 0.00 0.23
-4.6: 0.15 0.03 0.00 0.00 0.04
-4.4: 0.09 0.02 0.00 0.00 0.01
-4.2: 0.08 0.02 0.00 0.00 0.00
-4.0: 0.18 0.05 0.00 0.00 0.01
-3.8: 0.23 0.06 0.00 0.00 0.01
-3.6: 0.12 0.03 0.00 0.00 0.00
-3.4: 0.24 0.07 0.00 0.00 0.00
-3.2: 0.29 0.08 0.00 0.00 0.00
-3.0: 0.19 0.05 0.00 0.00 0.00
-2.8: 0.22 0.06 0.00 0.00 0.00
-2.6: 0.28 0.08 0.00 0.00 0.00
-2.4: 0.20 0.06 0.00 0.00 0.00
-2.2: 0.21 0.06 0.00 0.00 0.00
-2.0: 0.29 0.08 0.00 0.00 0.00
-1.8: 0.20 0.05 0.00 0.00 0.00
-1.6: 0.24 0.06 0.00 0.00 0.00
-1.4: 0.30 0.08 0.00 0.00 0.00
-1.2: 0.31 0.10 0.00 0.00 0.00
-1.0: 0.32 0.10 0.00 0.00 0.00
-0.8: 0.21 0.07 0.00 0.00 0.00
-0.6: 0.16 0.05 0.00 0.00 0.00
-0.4: 0.29 0.10 0.00 0.00 0.00
-0.2: 0.15 0.05 0.00 0.00 0.00
0.0: 0.02 0.01 0.00 0.00 0.00
3.2: 0.01 0.00 0.00 0.00 0.00
3.4: 0.11 0.00 0.00 0.00 0.00
3.6: 0.24 0.00 0.00 0.01 0.00
3.8: 0.24 0.01 0.00 0.01 0.00
4.0: 0.25 0.01 0.00 0.01 0.00
4.2: 0.20 0.01 0.00 0.01 0.00
4.4: 0.20 0.01 0.00 0.01 0.00
4.6: 0.26 0.01 0.00 0.01 0.00
4.8: 0.29 0.01 0.00 0.01 0.00
5.0: 0.26 0.01 0.00 0.02 0.00
5.2: 0.29 0.01 0.00 0.02 0.00
5.4: 0.23 0.01 0.00 0.02 0.00
5.6: 0.26 0.01 0.00 0.02 0.00
5.8: 0.32 0.01 0.00 0.03 0.00
6.0: 0.33 0.01 0.00 0.03 0.00
6.2: 0.39 0.01 0.00 0.04 0.00
6.4: 0.30 0.01 0.00 0.03 0.00
6.6: 0.33 0.01 0.00 0.03 0.00
6.8: 0.32 0.01 0.00 0.03 0.00
7.0: 0.35 0.02 0.00 0.04 0.00
7.2: 0.32 0.01 0.00 0.04 0.00
7.4: 0.34 0.02 0.00 0.04 0.00
7.6: 0.34 0.02 0.00 0.04 0.00
7.8: 0.35 0.02 0.00 0.05 0.00
8.0: 0.42 0.02 0.00 0.06 0.00
8.2: 0.36 0.02 0.00 0.05 0.00
8.4: 0.34 0.02 0.00 0.05 0.00
8.6: 0.36 0.02 0.00 0.05 0.00
8.8: 0.38 0.02 0.00 0.06 0.00
9.0: 0.35 0.02 0.00 0.04 0.00
9.2: 0.37 0.02 0.00 0.05 0.00
9.4: 0.34 0.02 0.00 0.05 0.00
9.6: 0.29 0.02 0.00 0.04 0.00
9.8: 0.37 0.02 0.00 0.05 0.00
10.0: 0.32 0.02 0.00 0.04 0.00
10.2: 0.33 0.02 0.00 0.03 0.00
10.4: 0.36 0.02 0.00 0.03 0.00
10.6: 0.29 0.02 0.00 0.02 0.00

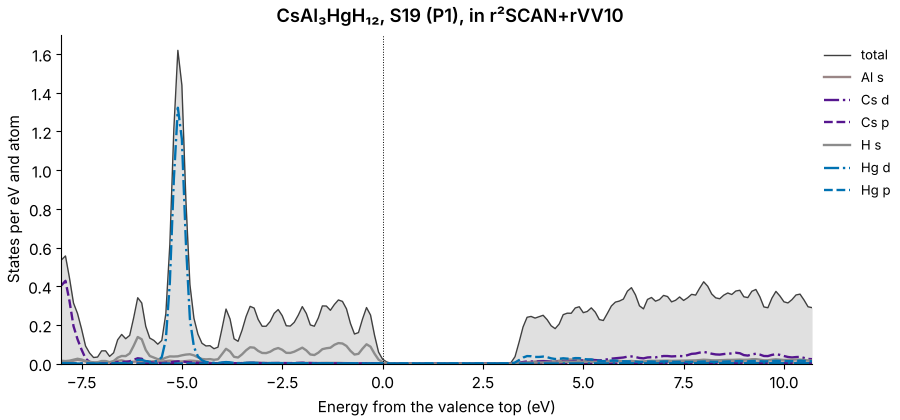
Density of states of S19, smeared by 0.1 eV. The gap on the k-mesh is 3.41 eV. The valence top has most weight on H s, and the conduction bottom on Hg p. No bands along a path were calculated for this cell of 34 atoms.

S21, an ordered state, has 34 atoms in the cell that was calculated.
Its relaxation, from the learned potential's structure, with the volume in Å³/atom, the pressure in GPa, the largest force in eV/Å and the energy in meV/atom above the last step's:
13.267 +0.36 0.110 +1.65
13.003 +0.65 0.113 +1.82
13.176 +0.05 0.057 +0.98
13.072 -0.04 0.033 +0.71
12.965 -0.07 0.075 +0.45
12.868 -0.10 0.048 +0.23
12.763 -0.08 0.034 +0.08
12.703 -0.13 0.023 0.00
Relaxed:
P1; a 5.797, b 7.910, c 9.989, α 80.5, β 73.2, γ 90.0
Cs 0.423 0.005 0.752
Cs 0.058 0.353 0.482
Al 0.197 0.751 0.205
Al 0.800 0.088 0.998
Al 0.751 0.665 0.098
Al 0.687 0.247 0.225
Al 0.305 0.575 0.989
Al 0.243 0.165 0.113
Hg 0.032 0.892 0.534
Hg 0.573 0.779 0.451
H 0.212 0.538 0.175
H 0.458 0.428 0.684
H 0.110 0.697 0.379
H 0.888 0.146 0.823
H 0.499 0.746 0.200
H 0.901 0.746 0.200
H 0.688 0.470 0.222
H 0.496 0.088 0.009
H 0.094 0.089 0.009
H 0.807 0.868 0.985
H 0.288 0.791 0.022
H 0.489 0.382 0.621
H 0.706 0.037 0.187
H 0.859 0.550 0.753
H 0.389 0.240 0.219
H 0.392 0.627 0.815
H 0.598 0.204 0.402
H 0.991 0.240 0.219
H 0.188 0.966 0.222
H 0.001 0.585 0.998
H 0.599 0.586 0.998
H 0.303 0.356 0.993
H 0.779 0.294 0.039
H 0.988 0.551 0.753
Cs has 8 or 10 H at 2.73–3.30 Å (uncounted ones from 3.38); Al has 6 H at 1.64–1.79 Å; Hg has 0 or 1 H at 2.32 Å; H–H contacts of 0.75 Å.
By those neighbours, the Cs polyhedra share corners and edges with one another and form chains; the Al polyhedra share corners and edges with one another and form sheets; no two Hg share an anion. All the bonds between cations and anions together form isolated groups and a three-dimensional network.

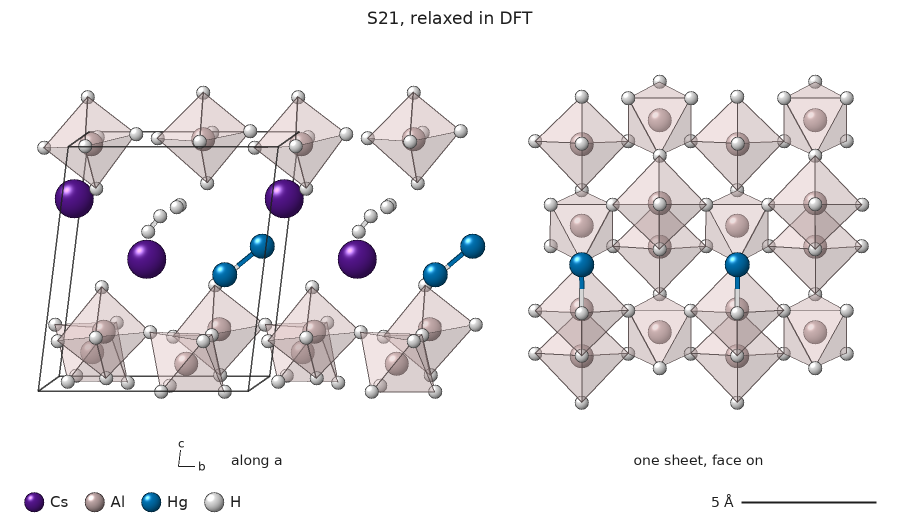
S21, relaxed in DFT, seen along a (left) and as one sheet, face on (right), with its conventional cell outlined. Polyhedra are drawn round Al, and the bonds of Cs are left out.

Volume 12.70 Å³/atom. Energy +7.2 meV/atom above DFT's lowest, where the learned potential had +5.9 above its own lowest of these.
On the final k-mesh, 4×3×3, the largest force is 0.048 eV/Å.
The gap is 2.52 eV, and the smallest direct one 2.56 eV.
The valence top lies at k = (0.000, 0.000, 0.333) in the calculated cell's axes, and is, by the weights at the k-mesh's own edge, 71% Hg s, 17% H s and 3% Hg d. Its inverse masses along x, y and z are 3.63, 0.22 and 0.05 per electron mass.
The conduction bottom lies at k = (0.000, -0.333, 0.333) in the calculated cell's axes, and is, by the weights at the k-mesh's own edge, 79% Hg p, 10% Cs d and 3% H s. Its inverse masses along x, y and z are 2.84, 0.34 and 0.17 per electron mass.
The relaxation and the bands in r²SCAN+rVV10 took 1014 s on 16 CPU cores (AMD EPYC).
In our DFT code, on that code's own k-mesh, r²SCAN without rVV10 gives a gap of 2.50 eV and the hybrid with 26.1% exact exchange 3.56 eV. That share is 1/ε∞, with ε∞ = 3.83 from r²SCAN's linear response for F1-1, since this one's own ε∞ wasn't calculated. Adding the shift gives 3.57 eV.
The density of states per eV and atom, smeared by 0.1 eV, against the energy in eV from the valence top. An orbital's share counts only what lies in the atoms' spheres. Energies with no states are left out. Columns: total, H s, Cs p, Cs d, Hg d.
-8.0: 0.39 0.02 0.26 0.00 0.00
-7.8: 0.18 0.02 0.08 0.00 0.00
-7.6: 0.04 0.01 0.01 0.00 0.00
-7.4: 0.07 0.01 0.01 0.00 0.00
-7.2: 0.03 0.01 0.00 0.00 0.00
-7.0: 0.11 0.03 0.01 0.00 0.00
-6.8: 0.19 0.06 0.01 0.00 0.00
-6.6: 0.18 0.08 0.02 0.00 0.00
-6.4: 0.17 0.05 0.01 0.00 0.01
-6.2: 0.21 0.08 0.01 0.00 0.03
-6.0: 0.45 0.09 0.01 0.00 0.19
-5.8: 0.48 0.04 0.01 0.00 0.28
-5.6: 0.69 0.03 0.01 0.00 0.49
-5.4: 0.68 0.03 0.01 0.00 0.50
-5.2: 0.83 0.04 0.01 0.00 0.63
-5.0: 0.49 0.03 0.00 0.00 0.35
-4.8: 0.11 0.02 0.00 0.00 0.03
-4.6: 0.07 0.02 0.00 0.00 0.00
-4.4: 0.20 0.05 0.00 0.00 0.01
-4.2: 0.21 0.05 0.00 0.00 0.01
-4.0: 0.13 0.03 0.00 0.00 0.01
-3.8: 0.32 0.09 0.00 0.00 0.01
-3.6: 0.23 0.06 0.00 0.00 0.01
-3.4: 0.23 0.06 0.00 0.00 0.01
-3.2: 0.24 0.07 0.00 0.00 0.00
-3.0: 0.21 0.06 0.00 0.00 0.00
-2.8: 0.26 0.08 0.00 0.00 0.00
-2.6: 0.21 0.06 0.00 0.00 0.00
-2.4: 0.21 0.06 0.00 0.00 0.00
-2.2: 0.13 0.04 0.00 0.00 0.00
-2.0: 0.25 0.07 0.00 0.00 0.00
-1.8: 0.28 0.09 0.00 0.00 0.00
-1.6: 0.28 0.09 0.00 0.00 0.00
-1.4: 0.31 0.10 0.00 0.00 0.00
-1.2: 0.20 0.06 0.00 0.00 0.00
-1.0: 0.18 0.06 0.00 0.00 0.00
-0.8: 0.21 0.07 0.00 0.00 0.00
-0.6: 0.17 0.04 0.00 0.00 0.00
-0.4: 0.10 0.03 0.00 0.00 0.00
-0.2: 0.02 0.00 0.00 0.00 0.00
0.0: 0.06 0.00 0.00 0.00 0.00
2.4: 0.02 0.00 0.00 0.00 0.00
2.6: 0.05 0.00 0.00 0.00 0.00
2.8: 0.01 0.00 0.00 0.00 0.00
3.0: 0.11 0.00 0.00 0.00 0.00
3.2: 0.14 0.00 0.00 0.00 0.00
3.4: 0.16 0.00 0.00 0.01 0.00
3.6: 0.14 0.00 0.00 0.00 0.00
3.8: 0.19 0.01 0.00 0.01 0.00
4.0: 0.21 0.01 0.00 0.01 0.00
4.2: 0.29 0.01 0.00 0.01 0.00
4.4: 0.35 0.01 0.00 0.02 0.00
4.6: 0.19 0.01 0.00 0.01 0.00
4.8: 0.31 0.01 0.00 0.03 0.00
5.0: 0.28 0.01 0.00 0.02 0.00
5.2: 0.30 0.01 0.00 0.02 0.00
5.4: 0.38 0.01 0.00 0.03 0.00
5.6: 0.32 0.01 0.00 0.03 0.00
5.8: 0.42 0.02 0.00 0.04 0.00
6.0: 0.33 0.01 0.00 0.03 0.00
6.2: 0.30 0.01 0.00 0.03 0.00
6.4: 0.41 0.02 0.00 0.04 0.00
6.6: 0.35 0.01 0.00 0.04 0.00
6.8: 0.33 0.01 0.00 0.04 0.00
7.0: 0.36 0.02 0.00 0.04 0.00
7.2: 0.36 0.02 0.00 0.05 0.00
7.4: 0.40 0.02 0.00 0.06 0.00
7.6: 0.38 0.02 0.00 0.05 0.00
7.8: 0.38 0.02 0.00 0.05 0.00
8.0: 0.34 0.02 0.00 0.04 0.00
8.2: 0.30 0.02 0.00 0.04 0.00
8.4: 0.37 0.02 0.00 0.04 0.00
8.6: 0.34 0.02 0.00 0.04 0.00
8.8: 0.36 0.02 0.00 0.04 0.00
9.0: 0.30 0.02 0.00 0.04 0.00
9.2: 0.35 0.02 0.00 0.05 0.00
9.4: 0.33 0.02 0.00 0.04 0.00
9.6: 0.32 0.02 0.00 0.04 0.00
9.8: 0.34 0.02 0.00 0.04 0.00
10.0: 0.37 0.02 0.00 0.03 0.00
10.2: 0.31 0.02 0.00 0.03 0.00

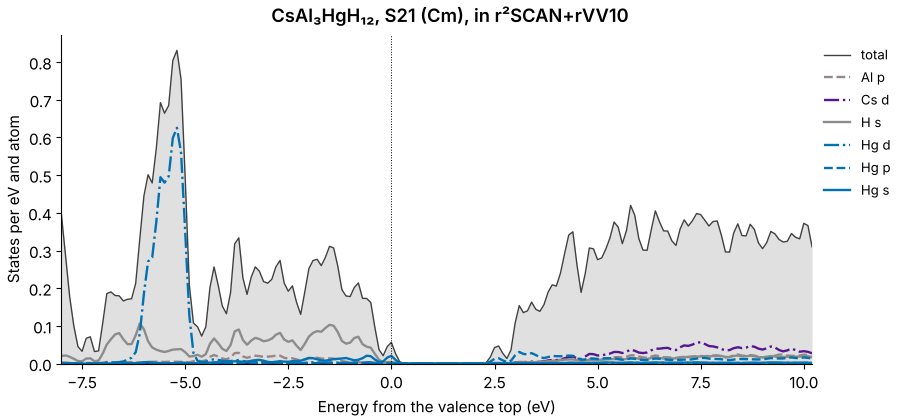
Density of states of S21, smeared by 0.1 eV. The gap on the k-mesh is 2.52 eV. The valence top has most weight on Hg s, and the conduction bottom on Hg p. No bands along a path were calculated for this cell of 34 atoms.

S230, an ordered state, has 34 atoms in the cell that was calculated.
Relaxed:
P1; a 6.223, b 8.345, c 9.192, α 101.3, β 91.1, γ 91.3
Cs 0.523 0.639 0.731
Cs 0.821 0.172 0.437
Al 0.794 0.657 0.326
Al 0.401 0.163 0.780
Al 0.305 0.814 0.388
Al 0.545 0.411 0.078
Al 0.917 0.313 0.851
Al 0.158 0.550 0.102
Hg 0.098 0.008 0.065
Hg 0.602 0.944 0.076
H 0.132 0.181 0.769
H 0.989 0.528 0.240
H 0.684 0.294 0.165
H 0.578 0.801 0.401
H 0.938 0.421 0.724
H 0.277 0.009 0.420
H 0.223 0.700 0.497
H 0.718 0.436 0.943
H 0.485 0.283 0.676
H 0.018 0.661 0.009
H 0.382 0.535 0.990
H 0.758 0.151 0.821
H 0.321 0.424 0.188
H 0.286 0.726 0.211
H 0.304 0.332 0.475
H 0.908 0.904 0.713
H 0.635 0.603 0.178
H 0.425 0.237 0.959
H 0.285 0.380 0.415
H 0.953 0.835 0.658
H 0.432 0.971 0.728
H 0.950 0.820 0.339
H 0.069 0.356 0.003
H 0.762 0.556 0.456
Cs has 10 or 11 H at 2.83–3.57 Å (uncounted ones from 3.54); Al has 4 to 6 H at 1.60–1.88 Å; H–H contacts of 0.75 Å.
By those neighbours, the Cs polyhedra share corners and faces with one another and form chains; the Al polyhedra share corners and edges with one another and form chains; no two Hg share an anion. All the bonds between cations and anions together form isolated groups and a three-dimensional network.
Volume 13.76 Å³/atom. Energy +29.6 meV/atom above DFT's lowest, where the learned potential had +22.0 above its own lowest of these.
On the final k-mesh, 4×3×3, the largest force is 0.017 eV/Å.
The gap is 2.35 eV, and the smallest direct one 2.36 eV.
The valence top lies at k = (0.000, 0.333, 0.333) in the calculated cell's axes, and is, by the weights at the k-mesh's own edge, 81% Hg s, 8% Hg d and 6% H s. Its inverse masses along x, y and z are 5.39, 0.10 and 0.08 per electron mass.
The conduction bottom lies at k = (0.000, 0.000, 0.333) in the calculated cell's axes, and is, by the weights at the k-mesh's own edge, 83% Hg p, 5% Cs d and 4% H s. Its inverse masses along x, y and z are 6.99, 0.67 and 0.13 per electron mass.
The relaxation and the bands in r²SCAN+rVV10 took 4346 s on 16 CPU cores (AMD EPYC).
In our DFT code, on that code's own k-mesh, r²SCAN without rVV10 gives a gap of 2.37 eV and the hybrid with 26.1% exact exchange 3.37 eV. That share is 1/ε∞, with ε∞ = 3.83 from r²SCAN's linear response for F1-1, since this one's own ε∞ wasn't calculated. Adding the shift gives 3.36 eV.

S30, an ordered state, has 34 atoms in the cell that was calculated.
Its relaxation, from the learned potential's structure, with the volume in Å³/atom, the pressure in GPa, the largest force in eV/Å and the energy in meV/atom above the last step's:
12.438 +0.43 0.105 +0.48
12.190 +0.84 0.105 +0.95
12.504 -0.14 0.028 0.00
Relaxed:
P1; a 5.827, b 7.839, c 9.572, α 76.5, β 89.8, γ 89.4
Cs 0.757 0.138 0.715
Cs 0.749 0.705 0.485
Al 0.753 0.177 0.209
Al 0.257 0.955 0.982
Al 0.253 0.317 0.097
Al 0.258 0.680 0.206
Al 0.751 0.453 0.983
Al 0.757 0.816 0.091
Hg 0.262 0.453 0.711
Hg 0.255 0.018 0.469
H 0.746 0.406 0.173
H 0.949 0.744 0.771
H 0.747 0.126 0.388
H 0.264 0.001 0.804
H 0.455 0.183 0.197
H 0.051 0.191 0.204
H 0.264 0.458 0.211
H 0.556 0.950 0.990
H 0.957 0.942 0.985
H 0.246 0.177 0.981
H 0.758 0.223 0.019
H 0.045 0.806 0.742
H 0.251 0.910 0.169
H 0.037 0.398 0.448
H 0.256 0.652 0.382
H 0.755 0.484 0.805
H 0.958 0.686 0.197
H 0.558 0.692 0.200
H 0.762 0.955 0.207
H 0.049 0.449 0.994
H 0.454 0.442 0.989
H 0.745 0.676 0.977
H 0.263 0.726 0.017
H 0.942 0.352 0.418
Cs has 11 H at 2.92–3.31 Å; Al has 6 H at 1.65–1.77 Å; H–H contacts of 0.75 Å.
By those neighbours, the Cs polyhedra share corners and faces with one another and form sheets; the Al polyhedra share corners and edges with one another and form sheets; no two Hg share an anion. All the bonds between cations and anions together form isolated groups and a three-dimensional network.

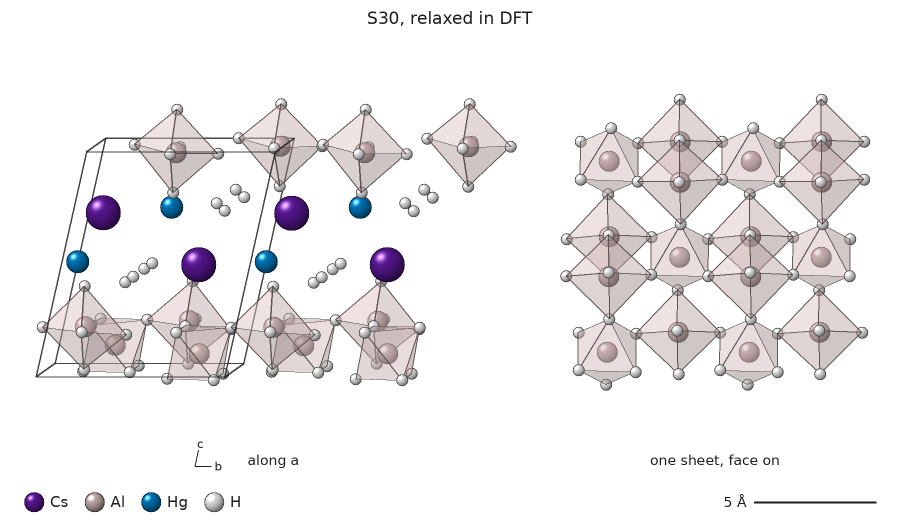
S30, relaxed in DFT, seen along a (left) and as one sheet, face on (right), with its conventional cell outlined. Polyhedra are drawn round Al, and the bonds of Cs are left out.

Volume 12.50 Å³/atom. Energy +7.3 meV/atom above DFT's lowest, where the learned potential had +6.1 above its own lowest of these.
On the final k-mesh, 4×3×3, the largest force is 0.037 eV/Å.
The gap is 3.33 eV, and the smallest direct one 3.37 eV.
The valence top lies at k = (0.000, 0.000, 0.000) in the calculated cell's axes, and is, by the weights at the k-mesh's own edge, 73% H s, 19% Hg s and 5% Al p. Its inverse masses along x, y and z are 0.81, 0.87 and 1.04 per electron mass.
The conduction bottom lies at k = (-0.250, 0.000, 0.333) in the calculated cell's axes, and is, by the weights at the k-mesh's own edge, 55% Hg p, 12% Cs d, 9% H s, 6% Al s and 6% Cs s. Its inverse masses along x, y and z are 0.38, 1.18 and 0.38 per electron mass.
The relaxation and the bands in r²SCAN+rVV10 took 997 s on 16 CPU cores (AMD EPYC).
In our DFT code, on that code's own k-mesh, r²SCAN without rVV10 gives a gap of 3.42 eV and the hybrid with 26.1% exact exchange 4.87 eV. That share is 1/ε∞, with ε∞ = 3.83 from r²SCAN's linear response for F1-1, since this one's own ε∞ wasn't calculated. Adding the shift gives 4.78 eV.
The density of states per eV and atom, smeared by 0.1 eV, against the energy in eV from the valence top. An orbital's share counts only what lies in the atoms' spheres. Energies with no states are left out. Columns: total, H s, Cs p, Cs d, Hg d.
-8.0: 0.62 0.02 0.47 0.00 0.00
-7.8: 0.29 0.02 0.19 0.00 0.00
-7.6: 0.20 0.02 0.08 0.00 0.00
-7.4: 0.06 0.01 0.01 0.00 0.00
-7.2: 0.04 0.01 0.00 0.00 0.00
-7.0: 0.06 0.01 0.01 0.00 0.00
-6.8: 0.05 0.01 0.00 0.00 0.00
-6.6: 0.15 0.04 0.01 0.00 0.00
-6.4: 0.15 0.05 0.01 0.00 0.00
-6.2: 0.24 0.10 0.02 0.00 0.01
-6.0: 0.25 0.10 0.02 0.00 0.02
-5.8: 0.15 0.04 0.01 0.00 0.01
-5.6: 0.09 0.02 0.00 0.00 0.01
-5.4: 0.32 0.04 0.00 0.00 0.16
-5.2: 1.42 0.04 0.01 0.00 1.13
-5.0: 1.27 0.04 0.01 0.00 1.02
-4.8: 0.31 0.04 0.01 0.00 0.16
-4.6: 0.13 0.03 0.00 0.00 0.03
-4.4: 0.11 0.03 0.00 0.00 0.01
-4.2: 0.06 0.02 0.00 0.00 0.00
-4.0: 0.23 0.06 0.00 0.00 0.01
-3.8: 0.20 0.05 0.00 0.00 0.00
-3.6: 0.13 0.04 0.00 0.00 0.00
-3.4: 0.28 0.08 0.00 0.00 0.00
-3.2: 0.26 0.07 0.00 0.00 0.00
-3.0: 0.19 0.05 0.00 0.00 0.00
-2.8: 0.24 0.07 0.00 0.00 0.00
-2.6: 0.28 0.08 0.00 0.00 0.00
-2.4: 0.20 0.06 0.00 0.00 0.00
-2.2: 0.21 0.06 0.00 0.00 0.00
-2.0: 0.25 0.07 0.00 0.00 0.00
-1.8: 0.19 0.04 0.00 0.00 0.00
-1.6: 0.29 0.07 0.00 0.00 0.00
-1.4: 0.28 0.07 0.00 0.00 0.00
-1.2: 0.36 0.11 0.00 0.00 0.00
-1.0: 0.27 0.09 0.00 0.00 0.00
-0.8: 0.21 0.07 0.00 0.00 0.00
-0.6: 0.22 0.07 0.00 0.00 0.00
-0.4: 0.21 0.07 0.00 0.00 0.00
-0.2: 0.14 0.05 0.00 0.00 0.00
0.0: 0.02 0.01 0.00 0.00 0.00
3.2: 0.02 0.00 0.00 0.00 0.00
3.4: 0.16 0.00 0.00 0.01 0.00
3.6: 0.23 0.00 0.00 0.01 0.00
3.8: 0.23 0.01 0.00 0.01 0.00
4.0: 0.22 0.01 0.00 0.01 0.00
4.2: 0.21 0.01 0.00 0.01 0.00
4.4: 0.24 0.01 0.00 0.01 0.00
4.6: 0.25 0.01 0.00 0.01 0.00
4.8: 0.28 0.01 0.00 0.01 0.00
5.0: 0.26 0.01 0.00 0.02 0.00
5.2: 0.29 0.01 0.00 0.02 0.00
5.4: 0.29 0.01 0.00 0.02 0.00
5.6: 0.30 0.01 0.00 0.03 0.00
5.8: 0.32 0.01 0.00 0.03 0.00
6.0: 0.35 0.01 0.00 0.03 0.00
6.2: 0.30 0.01 0.00 0.03 0.00
6.4: 0.32 0.01 0.00 0.03 0.00
6.6: 0.33 0.01 0.00 0.03 0.00
6.8: 0.38 0.02 0.00 0.04 0.00
7.0: 0.34 0.01 0.00 0.04 0.00
7.2: 0.30 0.01 0.00 0.04 0.00
7.4: 0.33 0.02 0.00 0.04 0.00
7.6: 0.34 0.02 0.00 0.05 0.00
7.8: 0.34 0.02 0.00 0.05 0.00
8.0: 0.36 0.02 0.00 0.05 0.00
8.2: 0.40 0.02 0.00 0.06 0.00
8.4: 0.42 0.02 0.00 0.06 0.00
8.6: 0.39 0.02 0.00 0.06 0.00
8.8: 0.31 0.02 0.00 0.05 0.00
9.0: 0.31 0.02 0.00 0.05 0.00
9.2: 0.36 0.02 0.00 0.05 0.00
9.4: 0.34 0.02 0.00 0.05 0.00
9.6: 0.38 0.02 0.00 0.05 0.00
9.8: 0.33 0.02 0.00 0.04 0.00
10.0: 0.34 0.02 0.00 0.03 0.00
10.2: 0.36 0.02 0.00 0.03 0.00
10.4: 0.33 0.02 0.00 0.03 0.00
10.6: 0.28 0.02 0.00 0.02 0.00

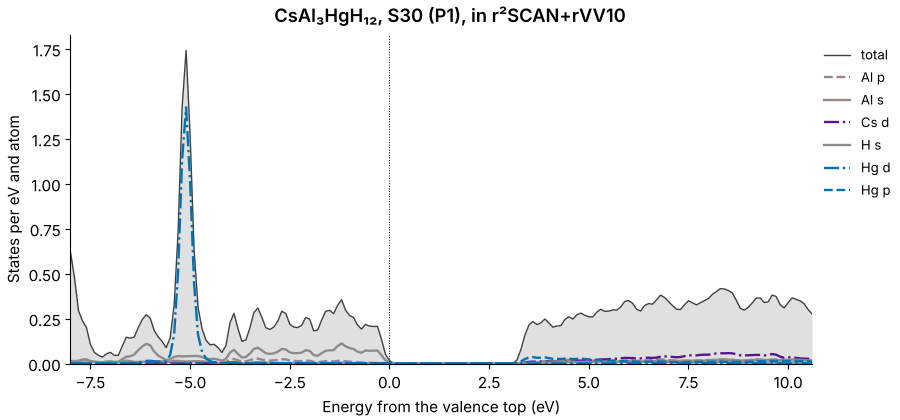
Density of states of S30, smeared by 0.1 eV. The gap on the k-mesh is 3.33 eV. The valence top has most weight on H s, and the conduction bottom on Hg p. No bands along a path were calculated for this cell of 34 atoms.

S35, an ordered state, has 34 atoms in the cell that was calculated.
Its relaxation, from the learned potential's structure, with the volume in Å³/atom, the pressure in GPa, the largest force in eV/Å and the energy in meV/atom above the last step's:
12.448 +0.43 0.108 +0.42
12.699 0.00 0.108 +0.46
12.571 -0.11 0.057 +0.02
12.580 -0.17 0.043 +0.04
12.579 -0.15 0.026 0.00
Relaxed:
P1; a 5.842, b 7.912, c 9.407, α 100.1, β 91.7, γ 91.1
Cs 0.022 0.786 0.087
Cs 0.475 0.287 0.082
Al 0.524 0.961 0.347
Al 0.523 0.593 0.464
Al 0.539 0.220 0.573
Al 0.013 0.462 0.348
Al 0.030 0.093 0.459
Al 0.029 0.724 0.573
Hg 0.127 0.433 0.797
Hg 0.917 0.095 0.857
H 0.520 0.937 0.168
H 0.475 0.906 0.869
H 0.836 0.210 0.564
H 0.365 0.883 0.827
H 0.535 0.186 0.381
H 0.017 0.497 0.535
H 0.823 0.967 0.355
H 0.511 0.739 0.341
H 0.225 0.977 0.350
H 0.043 0.944 0.571
H 0.240 0.215 0.557
H 0.030 0.752 0.750
H 0.005 0.439 0.169
H 0.675 0.558 0.869
H 0.326 0.708 0.567
H 0.732 0.719 0.560
H 0.025 0.687 0.381
H 0.528 0.994 0.534
H 0.313 0.470 0.358
H 0.014 0.239 0.339
H 0.715 0.475 0.352
H 0.540 0.441 0.575
H 0.587 0.619 0.901
H 0.545 0.239 0.750
Cs has 10 H at 2.87–3.44 Å; Al has 6 H at 1.64–1.78 Å; H–H contacts of 0.75 Å.
By those neighbours, the Cs polyhedra share corners and faces with one another and form sheets; the Al polyhedra share corners and edges with one another and form sheets; no two Hg share an anion. All the bonds between cations and anions together form isolated groups and a three-dimensional network.

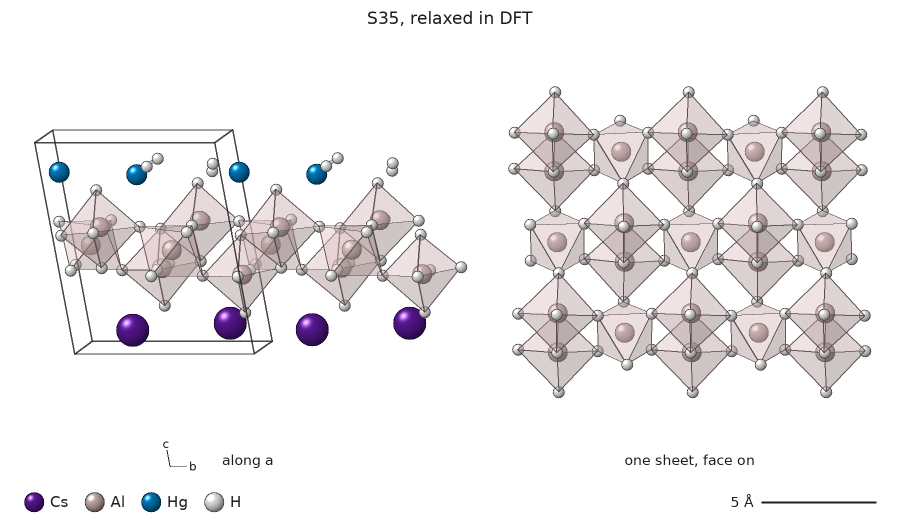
S35, relaxed in DFT, seen along a (left) and as one sheet, face on (right), with its conventional cell outlined. Polyhedra are drawn round Al, and the bonds of Cs are left out.

Volume 12.58 Å³/atom. Energy +6.7 meV/atom above DFT's lowest, where the learned potential had +6.6 above its own lowest of these.
On the final k-mesh, 4×3×3, the largest force is 0.054 eV/Å.
The gap is 3.03 eV, and the smallest direct one 3.31 eV.
The valence top lies at k = (0.500, 0.333, 0.333) in the calculated cell's axes, and is, by the weights at the k-mesh's own edge, 44% Hg s, 38% H s, 6% Al p and 4% Hg d. Its inverse masses along x, y and z are 0.60, 1.50 and 0.34 per electron mass.
The conduction bottom lies at k = (0.000, 0.000, 0.000) in the calculated cell's axes, and is, by the weights at the k-mesh's own edge, 34% Al s, 27% Hg p, 10% Cs s, 9% Cs d and 7% Al p. Its inverse masses along x, y and z are 0.07, 1.14 and 1.46 per electron mass.
The relaxation and the bands in r²SCAN+rVV10 took 1111 s on 16 CPU cores (Intel(R) Xeon(R) Processor).
In our DFT code, on that code's own k-mesh, r²SCAN without rVV10 gives a gap of 3.04 eV and the hybrid with 26.1% exact exchange 4.33 eV. That share is 1/ε∞, with ε∞ = 3.83 from r²SCAN's linear response for F1-1, since this one's own ε∞ wasn't calculated. Adding the shift gives 4.31 eV.
The density of states per eV and atom, smeared by 0.1 eV, against the energy in eV from the valence top. An orbital's share counts only what lies in the atoms' spheres. Energies with no states are left out. Columns: total, H s, Cs p, Cs d, Hg d.
-8.0: 0.56 0.02 0.39 0.00 0.00
-7.8: 0.18 0.02 0.07 0.00 0.00
-7.6: 0.04 0.01 0.01 0.00 0.00
-7.4: 0.05 0.01 0.00 0.00 0.00
-7.2: 0.05 0.01 0.00 0.00 0.00
-7.0: 0.07 0.01 0.00 0.00 0.00
-6.8: 0.14 0.04 0.01 0.00 0.00
-6.6: 0.17 0.07 0.01 0.00 0.00
-6.4: 0.20 0.08 0.01 0.00 0.01
-6.2: 0.15 0.04 0.01 0.00 0.01
-6.0: 0.25 0.09 0.01 0.00 0.04
-5.8: 0.41 0.07 0.01 0.00 0.18
-5.6: 0.47 0.04 0.01 0.00 0.28
-5.4: 0.75 0.04 0.01 0.00 0.55
-5.2: 0.91 0.04 0.01 0.00 0.69
-5.0: 0.76 0.04 0.01 0.00 0.58
-4.8: 0.27 0.03 0.00 0.00 0.16
-4.6: 0.12 0.03 0.00 0.00 0.02
-4.4: 0.15 0.04 0.00 0.00 0.01
-4.2: 0.22 0.06 0.00 0.00 0.01
-4.0: 0.14 0.04 0.00 0.00 0.01
-3.8: 0.21 0.06 0.00 0.00 0.01
-3.6: 0.28 0.08 0.00 0.00 0.01
-3.4: 0.20 0.06 0.00 0.00 0.00
-3.2: 0.23 0.06 0.00 0.00 0.01
-3.0: 0.25 0.07 0.00 0.00 0.01
-2.8: 0.27 0.07 0.00 0.00 0.01
-2.6: 0.27 0.07 0.00 0.00 0.00
-2.4: 0.25 0.07 0.00 0.00 0.00
-2.2: 0.15 0.04 0.00 0.00 0.00
-2.0: 0.20 0.05 0.00 0.00 0.00
-1.8: 0.27 0.08 0.00 0.00 0.00
-1.6: 0.32 0.11 0.00 0.00 0.00
-1.4: 0.24 0.08 0.00 0.00 0.00
-1.2: 0.13 0.05 0.00 0.00 0.00
-1.0: 0.18 0.06 0.00 0.00 0.00
-0.8: 0.30 0.11 0.00 0.00 0.00
-0.6: 0.12 0.04 0.00 0.00 0.00
-0.4: 0.08 0.01 0.00 0.00 0.00
-0.2: 0.11 0.01 0.00 0.00 0.00
0.0: 0.07 0.01 0.00 0.00 0.00
3.0: 0.02 0.00 0.00 0.00 0.00
3.2: 0.15 0.00 0.00 0.00 0.00
3.4: 0.24 0.01 0.00 0.01 0.00
3.6: 0.24 0.01 0.00 0.01 0.00
3.8: 0.19 0.01 0.00 0.01 0.00
4.0: 0.20 0.01 0.00 0.01 0.00
4.2: 0.25 0.01 0.00 0.01 0.00
4.4: 0.28 0.01 0.00 0.01 0.00
4.6: 0.32 0.01 0.00 0.02 0.00
4.8: 0.25 0.01 0.00 0.02 0.00
5.0: 0.26 0.01 0.00 0.02 0.00
5.2: 0.27 0.01 0.00 0.02 0.00
5.4: 0.31 0.01 0.00 0.03 0.00
5.6: 0.30 0.01 0.00 0.03 0.00
5.8: 0.39 0.01 0.00 0.03 0.00
6.0: 0.37 0.01 0.00 0.04 0.00
6.2: 0.37 0.01 0.00 0.04 0.00
6.4: 0.34 0.01 0.00 0.03 0.00
6.6: 0.32 0.01 0.00 0.03 0.00
6.8: 0.33 0.01 0.00 0.04 0.00
7.0: 0.40 0.02 0.00 0.04 0.00
7.2: 0.36 0.02 0.00 0.05 0.00
7.4: 0.31 0.01 0.00 0.04 0.00
7.6: 0.30 0.02 0.00 0.04 0.00
7.8: 0.36 0.02 0.00 0.05 0.00
8.0: 0.35 0.02 0.00 0.05 0.00
8.2: 0.44 0.02 0.00 0.06 0.00
8.4: 0.35 0.02 0.00 0.05 0.00
8.6: 0.33 0.02 0.00 0.05 0.00
8.8: 0.35 0.02 0.00 0.05 0.00
9.0: 0.33 0.02 0.00 0.04 0.00
9.2: 0.32 0.02 0.00 0.04 0.00
9.4: 0.33 0.02 0.00 0.04 0.00
9.6: 0.34 0.02 0.00 0.03 0.00
9.8: 0.39 0.02 0.00 0.04 0.00
10.0: 0.30 0.02 0.00 0.03 0.00
10.2: 0.25 0.01 0.00 0.02 0.00

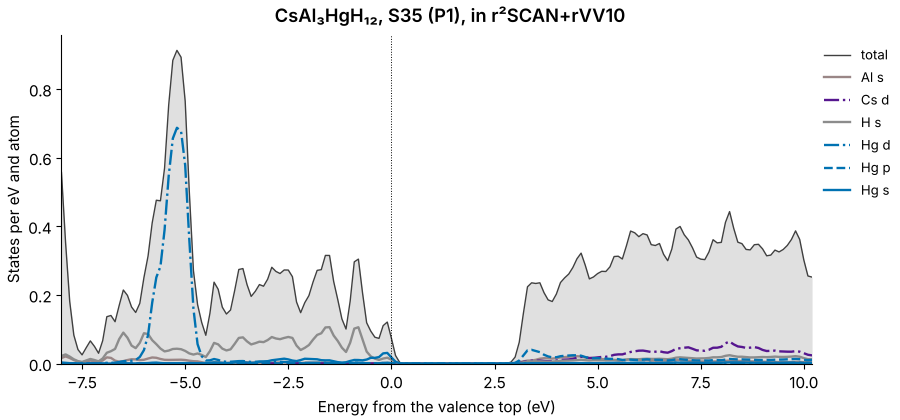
Density of states of S35, smeared by 0.1 eV. The gap on the k-mesh is 3.03 eV. The valence top has most weight on Hg s, and the conduction bottom on Al s. No bands along a path were calculated for this cell of 34 atoms.

S962, an ordered state, has 17 atoms in the cell that was calculated.
Relaxed:
P1; a 4.994, b 6.478, c 8.167, α 83.4, β 88.1, γ 89.9
Cs 0.093 0.425 0.008
Al 0.544 0.077 0.338
Al 0.251 0.965 0.710
Al 0.509 0.926 0.006
Hg 0.620 0.473 0.637
H 0.187 0.936 0.962
H 0.633 0.698 0.031
H 0.110 0.187 0.703
H 0.862 0.047 0.344
H 0.648 0.148 0.014
H 0.039 0.662 0.347
H 0.096 0.749 0.711
H 0.560 0.948 0.782
H 0.409 0.913 0.224
H 0.436 0.308 0.293
H 0.396 0.975 0.513
H 0.109 0.562 0.375
Cs has 11 H at 2.86–3.32 Å; Al has 4 or 5 H at 1.60–1.83 Å; H–H contacts of 0.75 Å.
By those neighbours, the Cs polyhedra share corners and edges with one another and form sheets; the Al polyhedra share corners with one another and form chains; no two Hg share an anion. All the bonds between cations and anions together form isolated groups and a three-dimensional network.
Volume 15.43 Å³/atom. Energy +51.1 meV/atom above DFT's lowest, where the learned potential had +36.9 above its own lowest of these.
On the final k-mesh, 5×4×3, the largest force is 0.010 eV/Å.
The gap is 3.80 eV, and the smallest direct one 4.47 eV.
The valence top lies at U_2, and is, by the weights at the k-mesh's own edge, 56% Hg s, 32% H s and 10% Al p. Its inverse masses along x, y and z are 1.18, 1.02 and 0.05 per electron mass.
The conduction bottom lies at T_2, and is, by the weights at the k-mesh's own edge, 62% Hg p, 12% H s, 9% Al p, 6% Al s and 6% H p. Its inverse masses along x, y and z are 1.44, 2.25 and 0.19 per electron mass.
The relaxation and the bands in r²SCAN+rVV10 took 959 s on 16 CPU cores (AMD EPYC).
In our DFT code, on that code's own k-mesh, r²SCAN without rVV10 gives a gap of 3.96 eV and the hybrid with 26.1% exact exchange 5.32 eV. That share is 1/ε∞, with ε∞ = 3.83 from r²SCAN's linear response for F1-1, since this one's own ε∞ wasn't calculated. Adding the shift gives 5.17 eV.

S976, an ordered state of polymorph S992, has 17 atoms in the cell that was calculated.
Relaxed:
P1; a 5.044, b 6.522, c 8.172, α 90.1, β 90.9, γ 90.0
Cs 0.926 0.405 0.312
Al 0.509 0.905 0.317
Al 0.815 0.906 0.606
Al 0.832 0.905 0.998
Hg 0.435 0.402 0.951
H 0.424 0.464 0.564
H 0.380 0.128 0.311
H 0.705 0.905 0.809
H 0.987 0.695 0.028
H 0.961 0.689 0.604
H 0.424 0.349 0.565
H 0.500 0.905 0.546
H 0.959 0.123 0.605
H 0.835 0.905 0.350
H 0.380 0.682 0.310
H 0.988 0.115 0.028
H 0.549 0.905 0.096
Cs has 14 H at 2.92–3.31 Å; Al has 4 or 5 H at 1.59–1.87 Å; H–H contacts of 0.75 Å.
By those neighbours, the Cs polyhedra share corners and faces with one another and form sheets; the Al polyhedra share corners with one another and form chains; no two Hg share an anion. All the bonds between cations and anions together form isolated groups and a three-dimensional network.
Volume 15.81 Å³/atom. Energy +53.0 meV/atom above DFT's lowest, where the learned potential had +37.1 above its own lowest of these.
On the final k-mesh, 5×4×3, the largest force is 0.010 eV/Å.
The gap is 4.01 eV, and the smallest direct one 4.58 eV.
The valence top lies at U_2, and is, by the weights at the k-mesh's own edge, 56% Hg s, 33% H s and 9% Al p. Its inverse masses along x, y and z are 1.18, 1.67 and 0.05 per electron mass.
The conduction bottom lies at T_2, and is, by the weights at the k-mesh's own edge, 53% Hg p, 14% Al s, 8% Al p, 7% H s and 6% Cs d. Its inverse masses along x, y and z are 1.69, 1.10 and 1.17 per electron mass.
The relaxation and the bands in r²SCAN+rVV10 took 751 s on 16 CPU cores (Intel(R) Xeon(R) Processor @ 2.80GHz).
In our DFT code, on that code's own k-mesh, r²SCAN without rVV10 gives a gap of 4.21 eV and the hybrid with 26.1% exact exchange 5.58 eV. That share is 1/ε∞, with ε∞ = 3.83 from r²SCAN's linear response for F1-1, since this one's own ε∞ wasn't calculated. Adding the shift gives 5.39 eV.

S992, an ordered state, has 17 atoms in the cell that was calculated.
Relaxed:
P1; a 5.036, b 6.520, c 8.162, α 89.0, β 88.0, γ 89.9
Cs 0.124 0.494 0.272
Al 0.036 0.998 0.953
Al 0.708 0.993 0.286
Al 0.012 0.990 0.563
Hg 0.609 0.486 0.635
H 0.203 0.793 0.982
H 0.579 0.216 0.277
H 0.157 0.772 0.559
H 0.035 0.993 0.309
H 0.903 0.991 0.770
H 0.754 0.987 0.062
H 0.578 0.770 0.287
H 0.174 0.215 0.976
H 0.641 0.451 0.021
H 0.633 0.565 0.025
H 0.168 0.203 0.556
H 0.696 0.995 0.514
Cs has 14 H at 2.92–3.31 Å; Al has 4 or 5 H at 1.59–1.86 Å; H–H contacts of 0.75 Å.
By those neighbours, the Cs polyhedra share corners and faces with one another and form sheets; the Al polyhedra share corners with one another and form chains; no two Hg share an anion. All the bonds between cations and anions together form isolated groups and a three-dimensional network.
Volume 15.75 Å³/atom. Energy +53.1 meV/atom above DFT's lowest, where the learned potential had +37.3 above its own lowest of these.
On the final k-mesh, 5×4×3, the largest force is 0.016 eV/Å.
The gap is 4.01 eV, and the smallest direct one 4.47 eV.
The valence top lies at U, and is, by the weights at the k-mesh's own edge, 58% Hg s, 30% H s and 10% Al p. Its inverse masses along x, y and z are 1.13, 1.18 and 0.06 per electron mass.
The conduction bottom lies at T, and is, by the weights at the k-mesh's own edge, 35% Hg p, 17% Cs s, 14% Al s, 12% Al p and 12% Cs d. Its inverse masses along x, y and z are 1.70, 1.27 and 1.04 per electron mass.
The relaxation and the bands in r²SCAN+rVV10 took 727 s on 16 CPU cores (AMD EPYC).
In our DFT code, on that code's own k-mesh, r²SCAN without rVV10 gives a gap of 4.16 eV and the hybrid with 26.1% exact exchange 5.53 eV. That share is 1/ε∞, with ε∞ = 3.83 from r²SCAN's linear response for F1-1, since this one's own ε∞ wasn't calculated. Adding the shift gives 5.38 eV.
